# The melt: density, structure, diffusion and viscosity: Bi3SbW3I32, polymorph S8

The nominal charges in Bi3SbW3I32 are Bi +3, Sb +5, W +6 and I -1.

Classical molecular dynamics of the melt in a learned interatomic potential, with diffusion from mean squared displacements and viscosity from the Green–Kubo relation. A melt has no memory of a polymorph, so this holds for the composition. The box holds 312 atoms for 82 ps, so the melt cannot part into two liquids or lose a gas as a real one might, and diffusion in so small a box is somewhat too slow. The nuclei are classical, and the potential has no explicit electrons.

A box of 312 atoms was melted at 1314 K and drawn out into a cube. Copies were run at 1.05, 1.2 and 1.35 times 620 K, a working value that was set from the runs on polymorph S8 and is not a melting point. Each settled for 12 ps and was measured for 20 ps at zero pressure, and then ran for 50 ps at its mean volume with a weak thermostat. The time step was 3 fs.

A run is left out if it swelled to over 2.5 times the volume of the crystal at rest, as when something boils off, or if its volume drifted steadily by over 6% from the first three tenths of the measured stretch to the last three. So is any run hotter than one that swelled.

| T (K) | Volume over the crystal's | Drift (%) | Kept |
| --- | --- | --- | --- |
| 650 | 1.43 ± 0.01 | -0.6 | yes |
| 740 | 1.43 ± 0.01 | 0.3 | yes |
| 840 | 1.52 ± 0.03 | 4.5 | yes |

At 840 K the volume still changed by over 3%, so the values there are rough.

## Density and heat capacity

The enthalpy is measured from the crystal at rest, whose volume is 39.50 Å³ per atom. Errors are from five blocks, and are doubled, since a melt's blocks are correlated. The density is 1.66054 × 137.466/V, where 137.466 is the mean atomic mass.

| T set (K) | T found (K) | Enthalpy (meV/atom) | V (Å³/atom) | Density (g/cm³) |
| --- | --- | --- | --- | --- |
| 650 | 647 | 253.7 ± 4.4 | 56.42 ± 0.44 | 4.046 ± 0.031 |
| 740 | 729 | 276.1 ± 1.2 | 56.59 ± 0.53 | 4.034 ± 0.038 |
| 840 | 833 | 309.2 ± 5.2 | 59.89 ± 1.03 | 3.811 ± 0.066 |

A melt that is still settling, or boiling, shows a drift. These are successive tenths of each measured stretch, as the enthalpy and V.

| Tenth | 650 K | 740 K | 840 K |
| --- | --- | --- | --- |
| 1 | 263.4, 56.41 | 281.1, 56.32 | 304.5, 57.29 |
| 2 | 252.8, 56.19 | 268.8, 56.70 | 308.9, 59.04 |
| 3 | 248.8, 56.36 | 276.3, 55.73 | 299.2, 58.73 |
| 4 | 250.1, 57.23 | 279.9, 57.54 | 301.2, 59.87 |
| 5 | 261.1, 57.21 | 273.0, 57.02 | 307.3, 59.98 |
| 6 | 256.5, 56.80 | 281.2, 57.66 | 314.9, 60.69 |
| 7 | 244.4, 56.07 | 275.5, 55.61 | 310.8, 60.44 |
| 8 | 251.5, 55.48 | 275.8, 55.76 | 316.2, 60.96 |
| 9 | 252.5, 56.55 | 276.3, 56.62 | 311.8, 60.96 |
| 10 | 256.2, 55.86 | 273.5, 56.91 | 317.1, 60.93 |

A straight line's slope is Σ (T − T̄) y / Σ (T − T̄)², with the temperatures found, and its error is from the points' errors or their scatter, whichever is larger. With y = ln V the expansion is 5.75/17379 = 331 ± 144 × 10⁻⁶/K, and with y the enthalpy the heat capacity is 5196/17379 = 0.2990 meV/K per atom, or 3.47 ± 0.43 k.

## Structure

g(r) is the density of one element's atoms at a distance r from another's, over their mean density. It was gathered in steps of 0.05 Å, and is printed in steps of 0.1 Å from the first that isn't empty.

At 650 K:

| r (Å) | Sb–Sb | Sb–I | Sb–W | Sb–Bi | I–I | I–W | I–Bi | W–W | W–Bi | Bi–Bi |
| --- | --- | --- | --- | --- | --- | --- | --- | --- | --- | --- |
| 2.35 | 0 | 0 | 0 | 0 | 0 | 0.07 | 0 | 0 | 0 | 0 |
| 2.45 | 0 | 0.02 | 0 | 0 | 0 | 2.23 | 0 | 0 | 0 | 0 |
| 2.55 | 0 | 0.55 | 0 | 0 | 0.11 | 11.53 | 0.03 | 0 | 0 | 0 |
| 2.65 | 0 | 5.37 | 0 | 0 | 0.48 | 14.14 | 0.83 | 0 | 0 | 0 |
| 2.75 | 0 | 9.60 | 0 | 0 | 0.41 | 7.73 | 4.83 | 0.15 | 0 | 0 |
| 2.85 | 0 | 4.85 | 0 | 0 | 0.14 | 2.68 | 7.30 | 0.52 | 0 | 0 |
| 2.95 | 0 | 1.12 | 0 | 0 | 0.04 | 0.87 | 4.56 | 0.79 | 0 | 0 |
| 3.05 | 0 | 0.20 | 0 | 0 | 0.04 | 0.33 | 1.93 | 0.12 | 0 | 0 |
| 3.15 | 0 | 0.15 | 0 | 0 | 0.05 | 0.15 | 0.96 | 0.08 | 0 | 0 |
| 3.25 | 0 | 0.18 | 0 | 0 | 0.13 | 0.08 | 0.93 | 0.07 | 0 | 0 |
| 3.35 | 0 | 0.36 | 0 | 0 | 0.31 | 0.04 | 1.01 | 0 | 0 | 0 |
| 3.45 | 0 | 0.41 | 0 | 0 | 0.65 | 0.03 | 1.10 | 0 | 0 | 0.03 |
| 3.55 | 0 | 0.70 | 0 | 0 | 1.09 | 0.02 | 1.07 | 0.03 | 0 | 0.03 |
| 3.65 | 0 | 0.78 | 0 | 0.04 | 1.50 | 0.03 | 1.04 | 0 | 0 | 0 |
| 3.75 | 0 | 0.92 | 0.08 | 0.04 | 1.78 | 0.03 | 0.89 | 0 | 0 | 0.05 |
| 3.85 | 0 | 0.84 | 0.04 | 0.04 | 1.92 | 0.03 | 0.81 | 0.03 | 0.10 | 0.13 |
| 3.95 | 0.22 | 0.79 | 0.07 | 0.18 | 1.98 | 0.04 | 0.76 | 0 | 0.18 | 0.27 |
| 4.05 | 0 | 0.79 | 0.10 | 0.17 | 2.01 | 0.06 | 0.69 | 0.02 | 0.28 | 0.40 |
| 4.15 | 0.20 | 0.80 | 0.27 | 0.27 | 1.94 | 0.08 | 0.63 | 0 | 0.40 | 0.49 |
| 4.25 | 1.33 | 0.71 | 0.35 | 0.19 | 1.80 | 0.13 | 0.56 | 0.02 | 0.60 | 0.93 |
| 4.35 | 0.36 | 0.67 | 0.24 | 0.61 | 1.69 | 0.19 | 0.50 | 0 | 0.70 | 1.01 |
| 4.45 | 1.05 | 0.62 | 0.38 | 0.70 | 1.52 | 0.25 | 0.53 | 0.04 | 0.73 | 1.56 |
| 4.55 | 1.00 | 0.67 | 0.31 | 0.72 | 1.33 | 0.33 | 0.51 | 0 | 0.85 | 1.55 |
| 4.65 | 0.32 | 0.68 | 0.37 | 0.74 | 1.20 | 0.45 | 0.54 | 0.02 | 0.88 | 2.07 |
| 4.75 | 0.77 | 0.59 | 0.59 | 0.66 | 1.09 | 0.55 | 0.58 | 0.05 | 0.90 | 1.97 |
| 4.85 | 1.18 | 0.67 | 0.46 | 0.61 | 0.98 | 0.69 | 0.64 | 0.10 | 0.98 | 1.95 |
| 4.95 | 0.98 | 0.74 | 0.47 | 0.73 | 0.93 | 0.78 | 0.65 | 0.08 | 0.82 | 1.84 |
| 5.05 | 1.09 | 0.82 | 0.70 | 0.54 | 0.88 | 0.87 | 0.70 | 0.15 | 0.77 | 1.83 |
| 5.15 | 1.30 | 0.81 | 0.61 | 0.65 | 0.88 | 1.01 | 0.76 | 0.13 | 0.86 | 1.88 |
| 5.25 | 1.38 | 0.82 | 0.50 | 0.48 | 0.87 | 1.01 | 0.80 | 0.11 | 0.88 | 1.61 |
| 5.35 | 1.68 | 0.84 | 0.62 | 0.86 | 0.85 | 1.03 | 0.83 | 0.15 | 0.96 | 1.62 |
| 5.45 | 1.28 | 0.86 | 0.54 | 0.93 | 0.81 | 1.13 | 0.84 | 0.19 | 0.86 | 1.31 |
| 5.55 | 1.12 | 0.85 | 0.62 | 0.76 | 0.78 | 1.13 | 0.91 | 0.21 | 0.84 | 1.46 |
| 5.65 | 1.30 | 1.00 | 0.70 | 1.30 | 0.75 | 1.17 | 0.95 | 0.17 | 0.92 | 1.26 |
| 5.75 | 0.73 | 0.99 | 0.81 | 0.99 | 0.75 | 1.23 | 0.97 | 0.21 | 0.82 | 1.48 |
| 5.85 | 1.31 | 1.04 | 0.82 | 1.09 | 0.76 | 1.27 | 0.98 | 0.34 | 0.67 | 1.30 |
| 5.95 | 1.17 | 1.08 | 0.81 | 1.17 | 0.80 | 1.32 | 1.09 | 0.41 | 0.74 | 1.10 |

At 740 K:

| r (Å) | Sb–Sb | Sb–I | Sb–W | Sb–Bi | I–I | I–W | I–Bi | W–W | W–Bi | Bi–Bi |
| --- | --- | --- | --- | --- | --- | --- | --- | --- | --- | --- |
| 2.35 | 0 | 0 | 0 | 0 | 0 | 0.08 | 0 | 0 | 0 | 0 |
| 2.45 | 0 | 0.01 | 0 | 0 | 0 | 2.53 | 0 | 0 | 0 | 0 |
| 2.55 | 0 | 0.84 | 0 | 0 | 0.10 | 11.20 | 0.03 | 0 | 0 | 0 |
| 2.65 | 0 | 5.30 | 0 | 0 | 0.53 | 13.89 | 1.04 | 0 | 0 | 0 |
| 2.75 | 0 | 8.90 | 0 | 0 | 0.44 | 7.59 | 4.73 | 0 | 0 | 0 |
| 2.85 | 0 | 4.84 | 0 | 0 | 0.12 | 2.62 | 7.01 | 0 | 0 | 0 |
| 2.95 | 0 | 1.38 | 0 | 0 | 0.05 | 0.95 | 4.59 | 0 | 0 | 0 |
| 3.05 | 0 | 0.43 | 0 | 0 | 0.05 | 0.37 | 2.05 | 0 | 0 | 0 |
| 3.15 | 0 | 0.18 | 0 | 0 | 0.07 | 0.14 | 1.09 | 0 | 0 | 0 |
| 3.25 | 0 | 0.30 | 0 | 0 | 0.15 | 0.10 | 0.90 | 0 | 0 | 0 |
| 3.35 | 0 | 0.46 | 0 | 0 | 0.34 | 0.06 | 0.91 | 0 | 0 | 0 |
| 3.45 | 0 | 0.61 | 0 | 0.05 | 0.64 | 0.03 | 0.99 | 0 | 0 | 0.03 |
| 3.55 | 0.56 | 0.76 | 0.05 | 0.14 | 1.09 | 0.03 | 0.96 | 0 | 0 | 0.03 |
| 3.65 | 0.26 | 0.81 | 0.04 | 0.09 | 1.45 | 0.02 | 1.02 | 0 | 0.01 | 0.09 |
| 3.75 | 0 | 0.79 | 0.08 | 0.04 | 1.73 | 0.02 | 0.90 | 0 | 0.01 | 0.08 |
| 3.85 | 0 | 0.82 | 0 | 0 | 1.92 | 0.02 | 0.76 | 0 | 0.06 | 0.18 |
| 3.95 | 0.22 | 0.81 | 0.11 | 0.22 | 1.99 | 0.04 | 0.76 | 0 | 0.18 | 0.37 |
| 4.05 | 0.43 | 0.68 | 0.14 | 0.39 | 1.98 | 0.06 | 0.72 | 0 | 0.39 | 0.91 |
| 4.15 | 0.20 | 0.72 | 0.23 | 0.37 | 1.87 | 0.09 | 0.67 | 0 | 0.48 | 0.74 |
| 4.25 | 0.76 | 0.66 | 0.38 | 0.70 | 1.78 | 0.13 | 0.61 | 0 | 0.60 | 1.02 |
| 4.35 | 0.55 | 0.64 | 0.31 | 0.73 | 1.65 | 0.18 | 0.54 | 0 | 0.78 | 0.89 |
| 4.45 | 1.22 | 0.63 | 0.67 | 0.78 | 1.49 | 0.30 | 0.58 | 0.02 | 0.79 | 1.35 |
| 4.55 | 0.67 | 0.55 | 0.50 | 0.70 | 1.32 | 0.36 | 0.52 | 0.04 | 0.80 | 1.41 |
| 4.65 | 0.47 | 0.62 | 0.61 | 1.09 | 1.19 | 0.44 | 0.58 | 0 | 1.11 | 1.39 |
| 4.75 | 1.07 | 0.61 | 0.67 | 0.94 | 1.09 | 0.53 | 0.61 | 0.10 | 0.66 | 1.65 |
| 4.85 | 1.46 | 0.62 | 0.73 | 0.86 | 0.99 | 0.66 | 0.61 | 0.03 | 0.89 | 1.55 |
| 4.95 | 1.55 | 0.73 | 0.71 | 1.06 | 0.92 | 0.79 | 0.67 | 0.06 | 0.78 | 1.77 |
| 5.05 | 1.08 | 0.75 | 0.59 | 0.90 | 0.89 | 0.83 | 0.73 | 0.08 | 0.98 | 1.42 |
| 5.15 | 1.57 | 0.76 | 0.44 | 0.93 | 0.89 | 0.89 | 0.75 | 0.09 | 0.96 | 1.33 |
| 5.25 | 0.88 | 0.73 | 0.54 | 0.86 | 0.86 | 0.97 | 0.76 | 0.08 | 0.77 | 1.17 |
| 5.35 | 1.69 | 0.76 | 0.80 | 1.03 | 0.86 | 1.05 | 0.84 | 0.07 | 0.87 | 1.08 |
| 5.45 | 0.70 | 0.88 | 0.54 | 0.89 | 0.81 | 1.04 | 0.89 | 0.09 | 0.76 | 1.10 |
| 5.55 | 2.13 | 0.90 | 0.65 | 1.05 | 0.77 | 1.08 | 0.88 | 0.09 | 0.89 | 0.99 |
| 5.65 | 1.30 | 0.99 | 0.87 | 1.10 | 0.76 | 1.20 | 0.95 | 0.23 | 0.72 | 1.08 |
| 5.75 | 0.94 | 0.90 | 0.44 | 1.26 | 0.77 | 1.20 | 1.02 | 0.32 | 0.82 | 0.87 |
| 5.85 | 1.31 | 1.08 | 0.79 | 1.09 | 0.78 | 1.21 | 1.00 | 0.26 | 0.78 | 0.86 |
| 5.95 | 1.46 | 1.09 | 0.76 | 1.22 | 0.82 | 1.29 | 1.07 | 0.35 | 0.87 | 1.02 |

At 840 K:

| r (Å) | Sb–Sb | Sb–I | Sb–W | Sb–Bi | I–I | I–W | I–Bi | W–W | W–Bi | Bi–Bi |
| --- | --- | --- | --- | --- | --- | --- | --- | --- | --- | --- |
| 2.35 | 0 | 0 | 0 | 0 | 0 | 0.18 | 0 | 0 | 0 | 0 |
| 2.45 | 0 | 0.05 | 0 | 0 | 0.01 | 3.11 | 0 | 0 | 0 | 0 |
| 2.55 | 0 | 1.15 | 0 | 0 | 0.14 | 11.86 | 0.07 | 0 | 0 | 0 |
| 2.65 | 0 | 5.92 | 0 | 0 | 0.49 | 14.23 | 1.27 | 0 | 0 | 0 |
| 2.75 | 0 | 9.00 | 0 | 0 | 0.43 | 7.95 | 5.31 | 0 | 0 | 0 |
| 2.85 | 0 | 4.98 | 0 | 0 | 0.15 | 2.91 | 7.48 | 0 | 0 | 0 |
| 2.95 | 0 | 1.52 | 0 | 0 | 0.05 | 0.89 | 4.53 | 0 | 0 | 0 |
| 3.05 | 0 | 0.31 | 0.07 | 0 | 0.04 | 0.29 | 2.05 | 0 | 0 | 0 |
| 3.15 | 0 | 0.19 | 0 | 0 | 0.07 | 0.12 | 0.89 | 0 | 0 | 0 |
| 3.25 | 0 | 0.24 | 0 | 0 | 0.17 | 0.06 | 0.65 | 0 | 0 | 0 |
| 3.35 | 0 | 0.38 | 0 | 0 | 0.37 | 0.04 | 0.80 | 0 | 0 | 0 |
| 3.45 | 0 | 0.51 | 0 | 0 | 0.73 | 0.03 | 0.87 | 0 | 0.02 | 0 |
| 3.55 | 0.29 | 0.57 | 0 | 0 | 1.14 | 0.02 | 0.91 | 0 | 0 | 0.03 |
| 3.65 | 0.27 | 0.70 | 0.05 | 0 | 1.49 | 0.03 | 0.97 | 0 | 0.02 | 0.06 |
| 3.75 | 0 | 0.71 | 0 | 0.09 | 1.72 | 0.02 | 0.87 | 0 | 0 | 0.03 |
| 3.85 | 0.25 | 0.70 | 0.04 | 0.16 | 1.86 | 0.04 | 0.85 | 0 | 0.03 | 0.25 |
| 3.95 | 0 | 0.73 | 0 | 0.16 | 1.90 | 0.06 | 0.77 | 0 | 0.03 | 0.26 |
| 4.05 | 0.88 | 0.69 | 0.07 | 0.22 | 1.89 | 0.06 | 0.74 | 0 | 0.11 | 0.47 |
| 4.15 | 0.63 | 0.74 | 0.11 | 0.43 | 1.86 | 0.07 | 0.67 | 0 | 0.24 | 0.75 |
| 4.25 | 0.20 | 0.69 | 0.20 | 0.27 | 1.76 | 0.13 | 0.56 | 0 | 0.20 | 1.01 |
| 4.35 | 0.58 | 0.80 | 0.19 | 0.55 | 1.60 | 0.21 | 0.56 | 0 | 0.29 | 1.18 |
| 4.45 | 0.75 | 0.60 | 0.37 | 0.61 | 1.47 | 0.25 | 0.59 | 0 | 0.39 | 1.11 |
| 4.55 | 1.06 | 0.62 | 0.41 | 0.56 | 1.30 | 0.35 | 0.59 | 0 | 0.44 | 1.43 |
| 4.65 | 0.33 | 0.64 | 0.54 | 0.90 | 1.20 | 0.46 | 0.58 | 0 | 0.56 | 1.45 |
| 4.75 | 0.16 | 0.56 | 0.60 | 0.92 | 1.08 | 0.53 | 0.58 | 0.04 | 0.58 | 1.89 |
| 4.85 | 1.25 | 0.65 | 0.65 | 0.65 | 1.02 | 0.63 | 0.62 | 0.03 | 0.71 | 1.87 |
| 4.95 | 1.49 | 0.72 | 0.67 | 0.84 | 0.96 | 0.78 | 0.66 | 0.02 | 0.65 | 2.06 |
| 5.05 | 0.72 | 0.78 | 0.74 | 0.84 | 0.90 | 0.81 | 0.68 | 0 | 0.86 | 1.59 |
| 5.15 | 0.97 | 0.79 | 0.67 | 0.99 | 0.91 | 0.86 | 0.73 | 0.08 | 0.74 | 1.84 |
| 5.25 | 1.07 | 0.78 | 0.71 | 0.82 | 0.89 | 0.93 | 0.79 | 0.07 | 0.88 | 1.65 |
| 5.35 | 1.54 | 0.85 | 0.89 | 1.24 | 0.88 | 0.97 | 0.82 | 0.11 | 0.82 | 1.56 |
| 5.45 | 1.23 | 0.85 | 0.78 | 1.07 | 0.82 | 1.06 | 0.85 | 0.10 | 0.81 | 1.66 |
| 5.55 | 1.19 | 0.80 | 0.71 | 1.13 | 0.80 | 1.12 | 0.88 | 0.14 | 0.72 | 1.58 |
| 5.65 | 1.14 | 1.02 | 1.05 | 1.45 | 0.79 | 1.12 | 0.96 | 0.24 | 0.65 | 1.35 |
| 5.75 | 0.66 | 0.95 | 0.92 | 0.94 | 0.77 | 1.21 | 0.98 | 0.16 | 0.76 | 1.43 |
| 5.85 | 1.18 | 1.05 | 0.91 | 1.16 | 0.78 | 1.24 | 0.97 | 0.20 | 0.78 | 1.58 |
| 5.95 | 1.35 | 1.16 | 0.79 | 1.14 | 0.82 | 1.27 | 1.04 | 0.38 | 0.79 | 1.30 |

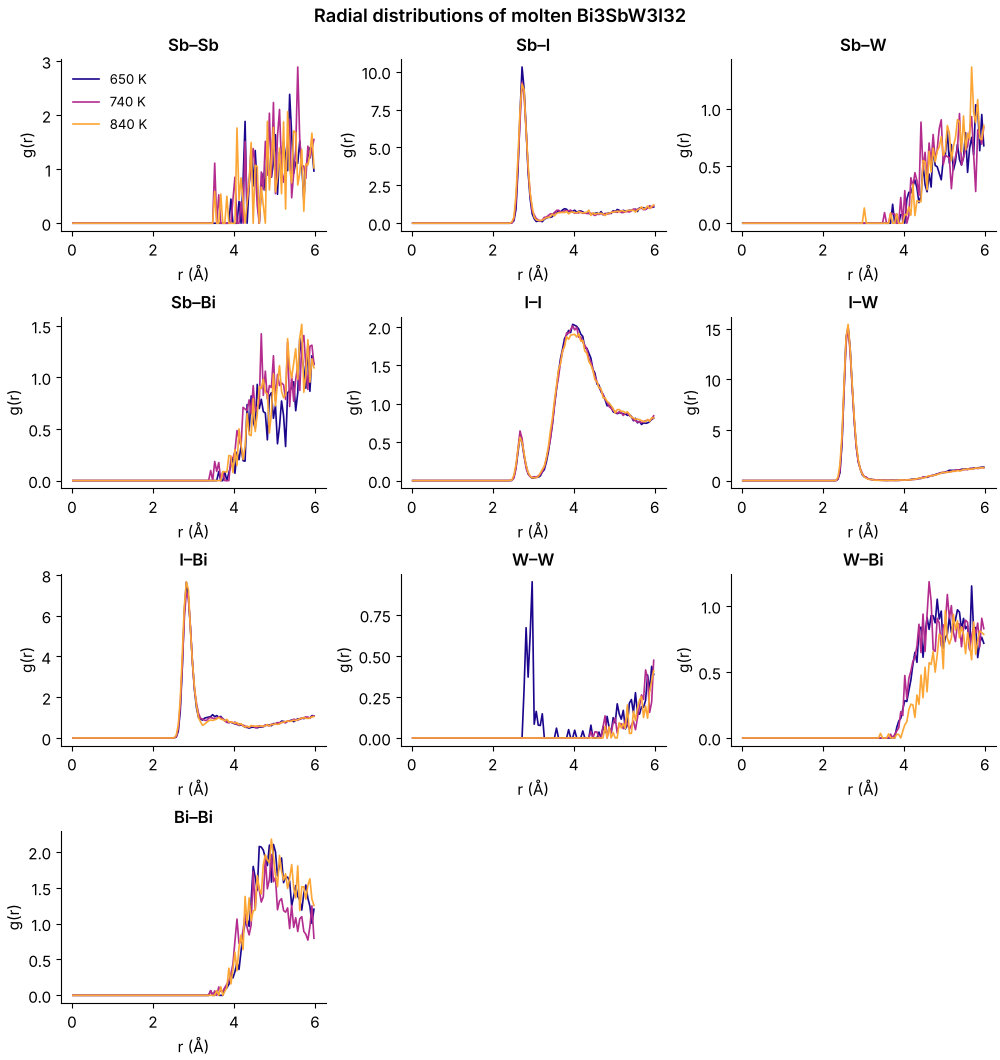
The radial distribution of each pair of elements in molten Bi3SbW3I32, at 650, 740 and 840 K.

The number of neighbours is the integral of 4πr²ρ g(r) out to the minimum after the first peak, on the finer steps. A peak under 0.8 doesn't count, and a pair is left out unless g(r), smoothed, then falls to under 1 and under 0.6 of the peak within the range gathered.

| T (K) | Pair | Peak (Å) | Height | Minimum (Å) | Of the second round the first | Of the first round the second |
| --- | --- | --- | --- | --- | --- | --- |
| 650 | Sb–Sb | 4.42 | 1.4 | 4.65 | 0.05 | 0.05 |
| 740 | Sb–Sb | 4.48 | 1.4 | 4.65 | 0.05 | 0.05 |
| 840 | Sb–Sb | 4.42 | 1.5 | 4.70 | 0.05 | 0.05 |
| 650 | Sb–I | 2.73 | 10.3 | 3.20 | 3.04 | 0.10 |
| 740 | Sb–I | 2.73 | 9.3 | 3.20 | 3.05 | 0.10 |
| 840 | Sb–I | 2.73 | 9.2 | 3.20 | 3.03 | 0.09 |
| 650 | I–I | 3.98 | 2.0 | 5.75 | 11.03 | 11.03 |
| 740 | I–I | 3.98 | 2.0 | 5.70 | 10.72 | 10.72 |
| 840 | I–I | 4.12 | 1.9 | 5.80 | 10.60 | 10.60 |
| 650 | I–W | 2.62 | 15.1 | 3.60 | 0.48 | 5.16 |
| 740 | I–W | 2.62 | 15.1 | 3.70 | 0.48 | 5.11 |
| 840 | I–W | 2.62 | 15.4 | 3.75 | 0.47 | 5.07 |
| 650 | I–Bi | 2.83 | 7.6 | 4.40 | 0.53 | 5.64 |
| 740 | I–Bi | 2.83 | 7.2 | 4.55 | 0.55 | 5.91 |
| 840 | I–Bi | 2.83 | 7.7 | 4.35 | 0.49 | 5.24 |
| 740 | Bi–Bi | 4.93 | 2.0 | 5.80 | 0.92 | 0.92 |

The same integral, out to about a covalent bond's length, shows bonds between elements that were given negative nominal charges, which those charges don't allow for. The crystal's are counted for as many atoms. All runs began from one melt, so any beyond the crystal's may have formed while that was made.

| T (K) | Pair | Within (Å) | Bonds in the box |
| --- | --- | --- | --- |
| crystal at rest | I–I | 3.15 | 16.0 |
| 650 | I–I | 3.15 | 21.7 |
| 740 | I–I | 3.15 | 23.0 |
| 840 | I–I | 3.15 | 21.7 |

## Diffusion

The mean squared displacement of Sb, in Å²:

| Time (ps) | 650 K | 740 K | 840 K |
| --- | --- | --- | --- |
| 0.1 | 0.08 | 0.09 | 0.10 |
| 0.2 | 0.20 | 0.23 | 0.26 |
| 0.3 | 0.38 | 0.43 | 0.49 |
| 0.4 | 0.54 | 0.59 | 0.69 |
| 0.7 | 1.15 | 1.24 | 1.49 |
| 1.2 | 2.08 | 2.26 | 2.79 |
| 1.9 | 3.29 | 3.59 | 4.64 |
| 3.1 | 5.20 | 5.71 | 7.60 |
| 5.0 | 7.81 | 9.22 | 11.88 |
| 7.5 | 11.18 | 13.92 | 16.96 |
| 10.0 | 14.56 | 18.44 | 21.76 |
| 12.5 | 17.67 | 22.52 | 26.63 |
| 15.0 | 21.40 | 26.54 | 32.37 |
| 17.5 | 25.96 | 30.69 | 35.94 |
| 20.0 | 28.33 | 35.70 | 39.37 |

The mean squared displacement of I, in Å²:

| Time (ps) | 650 K | 740 K | 840 K |
| --- | --- | --- | --- |
| 0.1 | 0.11 | 0.12 | 0.13 |
| 0.2 | 0.33 | 0.36 | 0.41 |
| 0.3 | 0.59 | 0.66 | 0.77 |
| 0.4 | 0.87 | 0.97 | 1.14 |
| 0.7 | 1.77 | 1.96 | 2.41 |
| 1.2 | 3.20 | 3.55 | 4.52 |
| 1.9 | 5.00 | 5.55 | 7.23 |
| 3.1 | 7.74 | 8.56 | 11.48 |
| 5.0 | 11.35 | 12.78 | 17.41 |
| 7.5 | 15.77 | 17.58 | 24.37 |
| 10.0 | 19.76 | 21.37 | 30.37 |
| 12.5 | 23.39 | 24.81 | 35.60 |
| 15.0 | 26.79 | 28.37 | 41.21 |
| 17.5 | 29.96 | 31.81 | 46.66 |
| 20.0 | 32.78 | 35.17 | 51.99 |

The mean squared displacement of W, in Å²:

| Time (ps) | 650 K | 740 K | 840 K |
| --- | --- | --- | --- |
| 0.1 | 0.05 | 0.06 | 0.07 |
| 0.2 | 0.13 | 0.14 | 0.16 |
| 0.3 | 0.21 | 0.24 | 0.28 |
| 0.4 | 0.30 | 0.33 | 0.39 |
| 0.7 | 0.68 | 0.76 | 0.91 |
| 1.2 | 1.33 | 1.46 | 1.83 |
| 1.9 | 2.22 | 2.38 | 3.14 |
| 3.1 | 3.62 | 3.88 | 5.37 |
| 5.0 | 5.61 | 6.14 | 8.77 |
| 7.5 | 8.34 | 8.63 | 13.27 |
| 10.0 | 11.12 | 10.70 | 17.52 |
| 12.5 | 13.72 | 12.70 | 21.35 |
| 15.0 | 15.98 | 15.04 | 25.33 |
| 17.5 | 18.50 | 17.01 | 29.66 |
| 20.0 | 21.31 | 18.56 | 33.84 |

The mean squared displacement of Bi, in Å²:

| Time (ps) | 650 K | 740 K | 840 K |
| --- | --- | --- | --- |
| 0.1 | 0.06 | 0.07 | 0.08 |
| 0.2 | 0.17 | 0.19 | 0.22 |
| 0.3 | 0.33 | 0.36 | 0.41 |
| 0.4 | 0.48 | 0.54 | 0.62 |
| 0.7 | 0.94 | 1.08 | 1.29 |
| 1.2 | 1.71 | 1.99 | 2.46 |
| 1.9 | 2.69 | 3.11 | 4.06 |
| 3.1 | 4.22 | 4.79 | 6.82 |
| 5.0 | 6.52 | 7.16 | 10.90 |
| 7.5 | 9.61 | 9.97 | 15.87 |
| 10.0 | 12.32 | 11.87 | 20.29 |
| 12.5 | 14.59 | 13.10 | 24.41 |
| 15.0 | 17.45 | 14.74 | 29.08 |
| 17.5 | 19.54 | 16.42 | 33.22 |
| 20.0 | 21.20 | 17.61 | 38.24 |

D is a sixth of the slope between a tenth and four tenths of the run, with an error from resampling the atoms. The table has it in 10⁻⁵ cm²/s, which is a tenth of an Å²/ps.

| Element | 650 K | 740 K | 840 K |
| --- | --- | --- | --- |
| Sb | 2.33 ± 0.16 | 2.87 ± 0.61 | 3.11 ± 0.80 |
| I | 2.37 ± 0.10 | 2.44 ± 0.14 | 3.78 ± 0.18 |
| W | 1.72 ± 0.40 | 1.39 ± 0.19 | 2.75 ± 0.35 |
| Bi | 1.64 ± 0.15 | 1.12 ± 0.17 | 2.98 ± 0.29 |

No ionic conductivity is given for a run that isn't fluid, or in which 3% of the anions or more are bonded to one another.

## Viscosity

The viscosity is V/kT times the integral of a shear stress's correlation with itself. Five independent shear stresses were followed, each in two halves of the run, and the error is the standard error of those ten. The table has the integral in mPa s against its upper limit.

| Limit (ps) | 650 K | 740 K | 840 K |
| --- | --- | --- | --- |
| 0.2 | 0.46 ± 0.03 | 0.46 ± 0.02 | 0.39 ± 0.02 |
| 0.4 | 0.48 ± 0.05 | 0.50 ± 0.05 | 0.43 ± 0.02 |
| 0.6 | 0.58 ± 0.06 | 0.57 ± 0.06 | 0.49 ± 0.04 |
| 0.8 | 0.62 ± 0.06 | 0.61 ± 0.09 | 0.55 ± 0.04 |
| 1.0 | 0.61 ± 0.07 | 0.63 ± 0.07 | 0.58 ± 0.06 |
| 1.2 | 0.64 ± 0.06 | 0.60 ± 0.07 | 0.60 ± 0.07 |
| 1.4 | 0.67 ± 0.07 | 0.57 ± 0.07 | 0.64 ± 0.08 |
| 1.6 | 0.66 ± 0.07 | 0.58 ± 0.08 | 0.65 ± 0.08 |
| 1.8 | 0.66 ± 0.09 | 0.56 ± 0.08 | 0.62 ± 0.08 |
| 2.0 | 0.66 ± 0.08 | 0.58 ± 0.09 | 0.65 ± 0.09 |
| 2.2 | 0.65 ± 0.09 | 0.60 ± 0.09 | 0.69 ± 0.08 |
| 2.4 | 0.63 ± 0.10 | 0.60 ± 0.10 | 0.69 ± 0.09 |
| 2.6 | 0.63 ± 0.11 | 0.61 ± 0.10 | 0.66 ± 0.09 |
| 2.8 | 0.61 ± 0.11 | 0.59 ± 0.09 | 0.66 ± 0.09 |
| 3.0 | 0.59 ± 0.11 | 0.61 ± 0.10 | 0.70 ± 0.10 |
| 3.2 | 0.61 ± 0.13 | 0.64 ± 0.11 | 0.70 ± 0.10 |
| 3.4 | 0.61 ± 0.14 | 0.62 ± 0.12 | 0.67 ± 0.11 |
| 3.6 | 0.63 ± 0.13 | 0.60 ± 0.12 | 0.70 ± 0.12 |
| 3.8 | 0.67 ± 0.13 | 0.57 ± 0.13 | 0.70 ± 0.11 |
| 4.0 | 0.70 ± 0.15 | 0.56 ± 0.13 | 0.70 ± 0.12 |

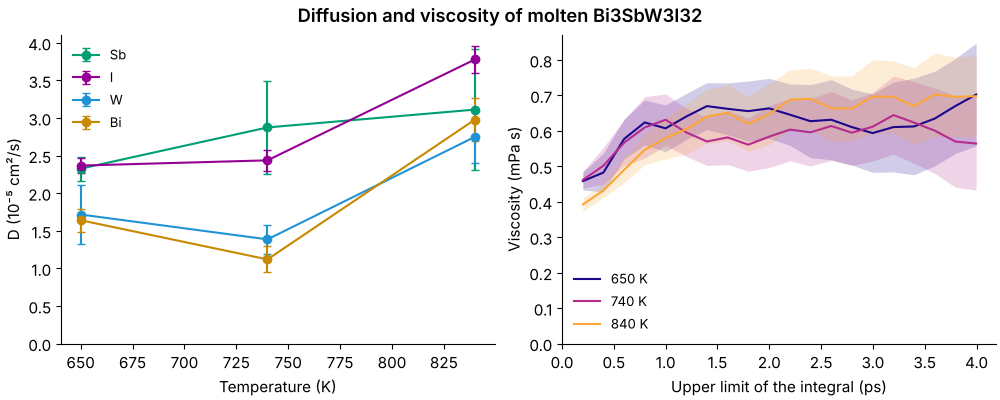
Each element's diffusion coefficient in molten Bi3SbW3I32 against temperature (left), and the Green–Kubo integral of its shear stress with its standard error (right). Its noise grows with the limit, so a viscosity is read from the first stretch that rises by under 15%, if there is one, and leaves out any later drift.

Noise grows with the limit, so the value taken is the mean over the first stretch, from 0.6, 1, 1.4 or 2 ps to twice that, in which the integral rises by under 15%. Half that stretch's change is added to its error in quadrature. Failing such a stretch the last is used, and gives only a lower limit if the rise is larger than the error. At 650 K it is 0.61 ± 0.07 mPa s, from 0.6 to 1.2 ps. At 740 K it is 0.60 ± 0.07 mPa s, from 0.6 to 1.2 ps. At 840 K it is 0.62 ± 0.08 mPa s, from 1 to 2 ps.
